# Inelastic neutron scattering: CeTm3Ga2, polymorph F1

CeTm3Ga2 is treated as an alloy, with no charges.

The phonons here are calculated in the learned interatomic potential that was used for the structure search.

A neutron that creates a phonon loses that phonon's energy, so the scattering at each momentum transfer Q maps the spectrum. For one mode of angular frequency ω and eigenvector e, the strength is |Σ b·exp(−Q·U·Q/2)·(Q·e)/√m|²·(n + 1)·ħ/(2ω). Σ runs over the primitive cell's N atoms, b is the natural element's coherent scattering length in pymatgen's table, U the atom's mean square displacement, m its mass and n the mode's occupation. The dynamical matrix is taken at Q with the atoms' positions in its phases, so e already holds the phase factor through which the atoms interfere. S(Q, E) is the sum of the strengths in an energy bin, averaged over the directions of Q, and divided by N and by the bin's width. Modes under 0.1 THz are left out.

Polymorph F1 is an ensemble of orderings. This covers ordering F1-1 (P2_1/m, 24 atoms) and ordering F1-50 (P1, 48 atoms), which stand for 64% and 35% of its weight at 300 K, each for itself and for any uncalculated orderings that are assigned to it.

## Ordering F1-1

The phonons are the learned potential's, from a supercell of 1632 atoms. In each of 40 shells of Q, 0.25 1/Å thick, 100 vectors were drawn at random. The table gives S(Q, E) in thousandths of fm² per meV and atom, averaged over ranges of Q in 1/Å. Empty rows are skipped. Below the optical modes the scattering comes from few of the vectors, and is the least sure. Warming fills the low modes, but its thermal factor also weakens every one-phonon line, so the warm spectrum can lie under the cold one at high energies.

| Energy (meV) | 20 K, Q 0 to 2 | 20 K, Q 2 to 4 | 20 K, Q 4 to 6 | 20 K, Q 6 to 8 | 20 K, Q 8 to 10 | 300 K, Q 2 to 10 |
| --- | --- | --- | --- | --- | --- | --- |
| 0.0 to 0.6 | 0.0 | 0.6 | 0.0 | 0.0 | 0.0 | 1.5 |
| 0.6 to 1.1 | 0.1 | 7.0 | 9.6 | 54.0 | 6.9 | 144.3 |
| 1.1 to 1.7 | 0.1 | 6.9 | 34.6 | 11.2 | 49.2 | 175.5 |
| 1.7 to 2.2 | 0.2 | 12.8 | 19.0 | 52.7 | 109.3 | 239.3 |
| 2.2 to 2.8 | 0.5 | 31.4 | 62.9 | 107.9 | 240.5 | 501.9 |
| 2.8 to 3.3 | 1.7 | 42.2 | 110.5 | 211.3 | 356.5 | 731.1 |
| 3.3 to 3.9 | 2.3 | 65.6 | 146.8 | 263.5 | 392.4 | 826.1 |
| 3.9 to 4.4 | 1.7 | 33.5 | 121.3 | 202.3 | 297.4 | 562.4 |
| 4.4 to 5.0 | 2.1 | 42.0 | 124.6 | 215.5 | 334.9 | 568.8 |
| 5.0 to 5.5 | 2.3 | 48.4 | 133.1 | 232.9 | 348.3 | 564.0 |
| 5.5 to 6.1 | 2.5 | 50.7 | 117.6 | 228.5 | 374.5 | 520.9 |
| 6.1 to 6.6 | 2.2 | 37.6 | 103.4 | 191.7 | 296.5 | 399.7 |
| 6.6 to 7.2 | 2.9 | 51.6 | 127.8 | 255.2 | 380.1 | 488.0 |
| 7.2 to 7.7 | 3.1 | 51.2 | 133.0 | 244.1 | 408.3 | 475.5 |
| 7.7 to 8.3 | 3.8 | 53.7 | 149.5 | 281.3 | 419.6 | 486.9 |
| 8.3 to 8.8 | 4.6 | 56.3 | 136.2 | 266.0 | 398.9 | 437.9 |
| 8.8 to 9.4 | 3.9 | 44.8 | 123.4 | 244.9 | 351.6 | 371.2 |
| 9.4 to 9.9 | 4.9 | 46.8 | 136.4 | 239.8 | 378.6 | 372.9 |
| 9.9 to 10.5 | 5.1 | 42.4 | 115.7 | 217.3 | 313.6 | 309.1 |
| 10.5 to 11.1 | 4.7 | 38.2 | 101.4 | 184.4 | 301.8 | 268.8 |
| 11.1 to 11.6 | 4.5 | 36.3 | 94.3 | 184.2 | 305.0 | 256.2 |
| 11.6 to 12.2 | 5.1 | 36.8 | 98.5 | 200.7 | 279.2 | 250.1 |
| 12.2 to 12.7 | 4.6 | 29.4 | 80.3 | 159.3 | 229.7 | 194.4 |
| 12.7 to 13.3 | 4.5 | 30.9 | 82.1 | 154.0 | 230.9 | 187.2 |
| 13.3 to 13.8 | 4.1 | 22.3 | 65.8 | 130.1 | 194.6 | 148.8 |
| 13.8 to 14.4 | 4.2 | 24.7 | 59.3 | 120.0 | 187.2 | 135.1 |
| 14.4 to 14.9 | 6.4 | 34.6 | 95.3 | 177.1 | 270.0 | 187.1 |
| 14.9 to 15.5 | 5.5 | 29.9 | 78.4 | 151.6 | 242.1 | 155.5 |
| 15.5 to 16.0 | 6.0 | 37.0 | 91.1 | 177.3 | 257.6 | 172.9 |
| 16.0 to 16.6 | 9.6 | 53.4 | 128.5 | 246.4 | 400.7 | 252.0 |
| 16.6 to 17.1 | 2.2 | 14.1 | 33.1 | 61.2 | 86.6 | 58.5 |
| 17.7 to 18.2 | 7.0 | 35.4 | 93.3 | 164.9 | 266.1 | 167.4 |
| 18.2 to 18.8 | 7.6 | 44.6 | 113.6 | 210.9 | 320.6 | 203.3 |
| 18.8 to 19.3 | 17.7 | 92.8 | 248.0 | 442.3 | 699.7 | 428.3 |
| 19.3 to 19.9 | 7.0 | 32.9 | 81.9 | 155.5 | 254.6 | 149.7 |
| 19.9 to 20.4 | 4.6 | 24.2 | 67.1 | 106.1 | 165.4 | 103.5 |
| 20.4 to 21.0 | 1.1 | 6.0 | 19.7 | 25.5 | 41.6 | 26.2 |
| 21.0 to 21.6 | 5.9 | 31.0 | 81.6 | 144.5 | 212.7 | 130.6 |

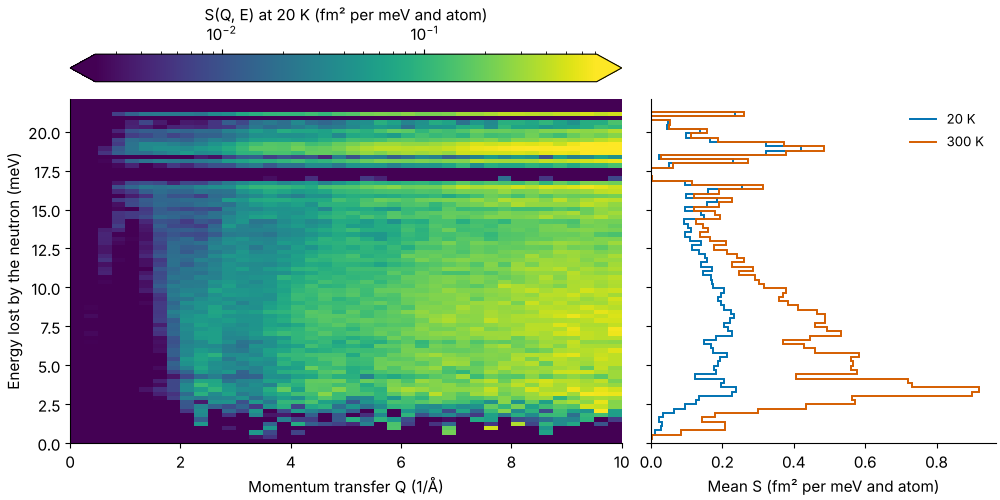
The coherent one-phonon scattering by a powder of ordering F1-1 at 20 K (left, on a logarithmic scale), and its mean over Q from 2 to 10 1/Å at two temperatures (right). The speckle comes from sampling 100 vectors in each shell of Q.

These are the peaks of the mean spectrum at 20 K. A peak is a bin, 0.28 meV wide, that stands over three combined standard errors above the dip between it and any higher one. The search starts after the first bin that lies wholly above 0.1 THz, and at most the ten highest are listed.

| Energy (meV) | THz | S (fm² per meV and atom) | Standard error of S over ten batches of directions |
| --- | --- | --- | --- |
| 3.5 | 0.84 | 0.2372 | ±0.0128 |
| 5.7 | 1.37 | 0.2120 | ±0.0059 |
| 8.2 | 1.97 | 0.2312 | ±0.0066 |
| 11.2 | 2.71 | 0.1700 | ±0.0049 |
| 14.5 | 3.51 | 0.1486 | ±0.0048 |
| 15.6 | 3.77 | 0.1834 | ±0.0060 |
| 16.4 | 3.98 | 0.2557 | ±0.0073 |
| 18.1 | 4.38 | 0.2288 | ±0.0064 |
| 18.9 | 4.58 | 0.4206 | ±0.0063 |
| 21.1 | 5.11 | 0.2349 | ±0.0040 |

## Ordering F1-50

The phonons are the learned potential's, from a supercell of 1680 atoms. In each of 40 shells of Q, 0.25 1/Å thick, 100 vectors were drawn at random. The table gives S(Q, E) in thousandths of fm² per meV and atom, averaged over ranges of Q in 1/Å. Empty rows are skipped. Below the optical modes the scattering comes from few of the vectors, and is the least sure. Warming fills the low modes, but its thermal factor also weakens every one-phonon line, so the warm spectrum can lie under the cold one at high energies.

| Energy (meV) | 20 K, Q 0 to 2 | 20 K, Q 2 to 4 | 20 K, Q 4 to 6 | 20 K, Q 6 to 8 | 20 K, Q 8 to 10 | 300 K, Q 2 to 10 |
| --- | --- | --- | --- | --- | --- | --- |
| 0.0 to 0.6 | 0.0 | 0.0 | 0.0 | 0.6 | 63.3 | 58.1 |
| 0.6 to 1.1 | 0.1 | 1.8 | 1.4 | 24.9 | 117.3 | 208.3 |
| 1.1 to 1.7 | 0.1 | 14.5 | 5.7 | 26.3 | 60.6 | 163.3 |
| 1.7 to 2.2 | 0.8 | 16.5 | 64.9 | 102.6 | 139.5 | 414.8 |
| 2.2 to 2.8 | 1.2 | 33.2 | 111.9 | 158.7 | 239.9 | 616.5 |
| 2.8 to 3.4 | 2.0 | 53.3 | 143.0 | 237.6 | 377.6 | 816.6 |
| 3.4 to 3.9 | 1.6 | 42.1 | 111.8 | 204.6 | 319.6 | 610.4 |
| 3.9 to 4.5 | 1.8 | 40.6 | 105.2 | 190.9 | 317.1 | 536.4 |
| 4.5 to 5.0 | 2.1 | 41.3 | 122.7 | 230.0 | 351.7 | 560.8 |
| 5.0 to 5.6 | 2.3 | 51.3 | 144.2 | 262.5 | 394.5 | 599.9 |
| 5.6 to 6.2 | 2.6 | 43.4 | 119.0 | 229.0 | 360.0 | 491.5 |
| 6.2 to 6.7 | 2.4 | 38.9 | 124.6 | 215.9 | 319.6 | 432.3 |
| 6.7 to 7.3 | 3.0 | 47.2 | 137.4 | 252.0 | 364.1 | 469.0 |
| 7.3 to 7.8 | 3.5 | 55.6 | 151.7 | 289.9 | 439.5 | 518.5 |
| 7.8 to 8.4 | 3.9 | 52.1 | 138.1 | 259.3 | 421.3 | 453.9 |
| 8.4 to 9.0 | 4.3 | 53.0 | 134.2 | 261.3 | 384.6 | 416.6 |
| 9.0 to 9.5 | 4.6 | 46.2 | 129.0 | 238.5 | 346.5 | 361.8 |
| 9.5 to 10.1 | 4.2 | 41.0 | 116.8 | 215.1 | 336.1 | 320.7 |
| 10.1 to 10.7 | 4.8 | 45.7 | 119.6 | 220.6 | 335.3 | 316.5 |
| 10.7 to 11.2 | 5.1 | 40.9 | 112.1 | 203.6 | 328.2 | 288.4 |
| 11.2 to 11.8 | 4.5 | 33.4 | 92.5 | 171.3 | 265.8 | 228.1 |
| 11.8 to 12.3 | 4.9 | 35.1 | 95.9 | 175.2 | 281.3 | 229.6 |
| 12.3 to 12.9 | 4.9 | 32.4 | 87.4 | 156.6 | 260.5 | 202.6 |
| 12.9 to 13.5 | 4.8 | 27.5 | 73.8 | 133.9 | 205.2 | 161.6 |
| 13.5 to 14.0 | 3.8 | 21.8 | 57.9 | 107.2 | 161.0 | 123.4 |
| 14.0 to 14.6 | 4.1 | 20.8 | 53.4 | 108.7 | 175.8 | 119.6 |
| 14.6 to 15.1 | 4.7 | 27.0 | 67.9 | 134.2 | 193.5 | 135.6 |
| 15.1 to 15.7 | 7.4 | 42.0 | 108.5 | 211.0 | 321.6 | 203.5 |
| 15.7 to 16.3 | 9.8 | 58.0 | 137.1 | 267.2 | 424.0 | 258.2 |
| 16.3 to 16.8 | 6.5 | 33.3 | 84.6 | 163.3 | 253.6 | 158.2 |
| 16.8 to 17.4 | 0.0 | 0.1 | 0.3 | 0.2 | 0.8 | 0.4 |
| 17.4 to 17.9 | 4.3 | 22.8 | 58.3 | 105.6 | 158.5 | 102.2 |
| 17.9 to 18.5 | 9.9 | 53.1 | 142.2 | 260.7 | 385.1 | 246.3 |
| 18.5 to 19.1 | 9.7 | 51.5 | 134.6 | 244.2 | 371.6 | 232.7 |
| 19.1 to 19.6 | 9.8 | 52.5 | 135.0 | 243.3 | 370.8 | 229.3 |
| 19.6 to 20.2 | 7.2 | 39.6 | 95.5 | 172.4 | 271.4 | 162.2 |
| 20.2 to 20.7 | 5.9 | 30.8 | 76.4 | 141.2 | 226.7 | 131.6 |
| 20.7 to 21.3 | 1.4 | 8.3 | 18.7 | 33.0 | 56.3 | 31.7 |
| 21.3 to 21.9 | 1.5 | 7.5 | 18.9 | 34.7 | 58.8 | 33.2 |

These are the peaks of the mean spectrum at 20 K. A peak is a bin, 0.28 meV wide, that stands over three combined standard errors above the dip between it and any higher one. The search starts after the first bin that lies wholly above 0.1 THz, and at most the ten highest are listed.

| Energy (meV) | THz | S (fm² per meV and atom) | Standard error of S over ten batches of directions |
| --- | --- | --- | --- |
| 3.2 | 0.78 | 0.2170 | ±0.0154 |
| 5.2 | 1.25 | 0.2250 | ±0.0067 |
| 7.4 | 1.80 | 0.2353 | ±0.0052 |
| 10.0 | 2.41 | 0.1881 | ±0.0056 |
| 16.1 | 3.90 | 0.2228 | ±0.0044 |
| 16.7 | 4.03 | 0.1608 | ±0.0039 |
| 18.4 | 4.44 | 0.2401 | ±0.0019 |
| 18.9 | 4.58 | 0.2175 | ±0.0031 |
| 19.5 | 4.71 | 0.2320 | ±0.0036 |
| 21.4 | 5.19 | 0.0600 | ±0.0018 |

## Limits

As a test, six supercells were drawn from the harmonic phonons' own distribution of displacements, with zero-point motion. This is the rms force that the harmonic constants miss in them, as a share of the whole, at the first of 100, 300 and 600 K where it passes 40%. The test's supercell is smaller than the phonons', and has harmonic constants of its own. A large share need not shift an element's mean frequency much.

| T (K) | All atoms of ordering F1-1 | Ga | Ce | Tm |
| --- | --- | --- | --- | --- |
| 600 | 34% | 34% | 45% | 30% |

| T (K) | All atoms of ordering F1-50 | Tm | Ce | Ga |
| --- | --- | --- | --- | --- |
| 600 | 33% | 31% | 40% | 33% |

The bars cover the sampling alone. Incoherent scattering, absorption, scattering by several phonons and the modes' widths are left out, as is which Q and E an instrument can reach. For Ce in ordering F1-1 45% of the rms force isn't harmonic at 600 K, so that element's motion is rough from there. For Ce in ordering F1-50 40% of the rms force isn't harmonic at 600 K, so that element's motion is rough from there. The potential has no spins, and magnetic scattering is left out.
